# Absorption with the atoms in motion: Zn5SbSe4SCl3, polymorph F3

The nominal charges in Zn5SbSe4SCl3 are Zn +2, Sb +3, Se -2, S -2 and Cl -1.

## Absorption with the atoms in motion, of Zn5SbSe4SCl3 in polymorph F3

Structure: F3-1 (Pm), 14 atoms, which stands for 54% of the polymorph's weight at 300 K; these results are for that ordering alone

Displacing a supercell's atoms lets light drive transitions that the static crystal forbids, by momentum or by symmetry, and it shifts and smears the allowed ones. So the independent-particle spectrum of the main supercell of 84 atoms, from the calculation of the gap against temperature, is compared at rest and as displaced for 300 K. Each is VASP's, in r²SCAN+rVV10 at the held density, on a 3×3×2 mesh of 9 distinct wave vectors, with Gaussians of 0.1 eV. It is used up to 5.96 eV, within which the empty bands cover every transition. The density comes from one wave vector and the mesh need not have the crystal's symmetry, so directions that should be alike can differ a little.

### At rest

The least gap on the mesh is 1.9579 eV. VASP printed these diagonal components:

```
  frequency dependent IMAGINARY DIELECTRIC FUNCTION (independent particle, no local field effects) density-density
     E(ev)      X         Y         Z
    1.500000    0.000000    0.000000    0.000000
    1.600000    0.000000    0.000000    0.000000
    1.700000    0.000000    0.000087    0.000139
    1.800000    0.000000    0.007047    0.011203
    1.900000    0.000075    0.077451    0.123019
    2.000000    0.002213    0.127140    0.186103
    2.100000    0.011210    0.273061    0.117994
    2.200000    0.089837    1.062222    0.694849
    2.300000    0.581011    1.667516    1.572921
    2.400000    1.354411    1.477781    0.900260
    2.500000    1.785979    0.753116    0.425673
    2.600000    1.108031    0.756809    0.749787
    2.700000    1.201759    1.639827    1.051740
    2.800000    2.758424    1.331106    0.531413
    2.900000    5.038722    1.306374    0.430776
    3.000000    6.271255    1.697070    0.806030
    3.100000    8.563126    2.817175    1.306390
    3.200000    8.564689    2.589129    1.737523
    3.300000    5.518599    2.312430    1.463441
    3.400000    4.207655    2.303380    1.287536
    3.500000    5.466285    3.511650    2.012223
    3.600000    6.579479    4.149557    2.371781
    3.700000    6.056436    3.764284    2.311806
    3.800000    5.448799    4.858723    3.122666
    3.900000    5.781118    7.059047    4.096575
    4.000000    4.904226    6.885094    3.964706
    4.100000    4.596197    5.662410    3.861840
    4.200000    4.840240    5.474929    4.360747
    4.300000    5.194005    5.530886    4.587944
    4.400000    7.586348    6.375390    4.837694
    4.500000    8.443955    6.322779    5.351731
    4.600000    7.376425    5.009457    5.408824
    4.700000    5.550200    4.387170    6.327149
    4.800000    5.607590    4.787147    6.243495
    4.900000    7.592483    5.234081    5.876926
    5.000000    5.999500    5.212811    5.864045
    5.100000    4.771632    5.221166    6.116251
    5.200000    5.838848    5.183436    6.824003
    5.300000    7.224944    5.422616    7.262686
    5.400000    7.552323    6.031809    7.156171
    5.500000    7.440626    6.876460    6.900249
    5.600000    7.205585    7.988811    7.396078
    5.700000    6.508884    7.994514    7.093262
    5.800000    5.719558    7.935899    6.837040
    5.900000    5.877828    9.580330    7.272711
```

### At 300 K, pattern 1, forward

The least gap on the mesh is 1.7993 eV. VASP printed these diagonal components:

```
  frequency dependent IMAGINARY DIELECTRIC FUNCTION (independent particle, no local field effects) density-density
     E(ev)      X         Y         Z
    1.500000    0.000000    0.000003    0.000005
    1.600000    0.000000    0.000680    0.001072
    1.700000    0.000049    0.021724    0.034396
    1.800000    0.001900    0.097707    0.154780
    1.900000    0.033093    0.169194    0.174686
    2.000000    0.183107    0.875688    0.610051
    2.100000    0.384219    1.704436    1.143976
    2.200000    0.557223    1.209640    0.681141
    2.300000    1.412713    0.754358    0.344083
    2.400000    2.643738    1.000965    0.656166
    2.500000    2.832406    1.171758    0.805304
    2.600000    2.931307    1.343607    0.712890
    2.700000    3.908059    2.002013    0.738971
    2.800000    4.786862    2.215889    0.884779
    2.900000    4.207372    2.033449    1.028297
    3.000000    4.439207    2.138932    1.156063
    3.100000    5.493997    2.258887    1.195129
    3.200000    5.557416    2.293500    1.484069
    3.300000    5.757134    2.778348    1.742053
    3.400000    6.389197    3.549347    1.936587
    3.500000    6.622941    3.748024    2.133876
    3.600000    6.713501    3.605747    2.553563
    3.700000    6.323787    4.379275    2.933495
    3.800000    6.231351    5.454498    3.173262
    3.900000    6.164773    5.970289    3.860431
    4.000000    6.016023    6.132953    4.531714
    4.100000    6.039856    6.140636    4.868241
    4.200000    5.971037    6.096640    5.115397
    4.300000    6.312371    6.084453    5.119510
    4.400000    6.717943    5.850426    5.345888
    4.500000    6.704043    5.676475    5.701658
    4.600000    6.146042    5.409616    5.969482
    4.700000    6.329890    5.198035    6.554715
    4.800000    6.839576    5.293406    6.756455
    4.900000    6.789387    5.490688    6.812782
    5.000000    6.414417    5.391777    7.052230
    5.100000    6.268188    5.493734    6.878192
    5.200000    6.494689    5.938259    6.602700
    5.300000    6.878311    6.229568    6.694081
    5.400000    6.650706    6.518296    6.827124
    5.500000    6.476732    6.952878    6.664588
    5.600000    6.623890    7.194024    6.331459
    5.700000    6.263787    7.351112    6.144979
    5.800000    5.997604    7.529876    6.022377
    5.900000    5.944950    7.712904    5.946011
```

### At 300 K, pattern 1, reversed

The least gap on the mesh is 1.8852 eV. VASP printed these diagonal components:

```
  frequency dependent IMAGINARY DIELECTRIC FUNCTION (independent particle, no local field effects) density-density
     E(ev)      X         Y         Z
    1.500000    0.000000    0.000000    0.000000
    1.600000    0.000001    0.000085    0.000037
    1.700000    0.000092    0.009357    0.004011
    1.800000    0.003455    0.143859    0.059841
    1.900000    0.025712    0.332528    0.125747
    2.000000    0.092121    0.252356    0.122198
    2.100000    0.373411    0.550455    0.491025
    2.200000    0.941249    1.146701    1.027127
    2.300000    1.874254    1.538379    0.991662
    2.400000    2.109597    0.979624    0.760057
    2.500000    1.909591    1.124207    0.874106
    2.600000    2.655796    1.617737    0.904549
    2.700000    4.223325    1.634500    0.745132
    2.800000    4.809476    1.816927    0.837256
    2.900000    5.172483    1.847307    1.111793
    3.000000    6.045058    1.910149    1.275879
    3.100000    6.494668    2.449373    1.515661
    3.200000    5.481632    2.740651    1.636124
    3.300000    5.318212    3.245116    1.937055
    3.400000    5.486492    3.953838    2.209429
    3.500000    5.675744    4.776648    2.519845
    3.600000    6.057140    5.459462    3.035340
    3.700000    5.823632    5.668560    3.207426
    3.800000    5.708225    5.809861    3.277788
    3.900000    5.671224    5.503282    3.760558
    4.000000    6.084953    5.393253    4.247369
    4.100000    6.402547    5.389454    4.496549
    4.200000    6.579686    5.478979    4.912261
    4.300000    6.646810    5.343028    5.227202
    4.400000    7.033023    5.084077    5.508297
    4.500000    6.738499    5.182327    5.778927
    4.600000    6.462297    5.333727    5.994812
    4.700000    6.473620    5.219011    5.650965
    4.800000    6.429630    5.086425    5.458487
    4.900000    6.337548    5.173510    5.718791
    5.000000    6.385428    5.566712    6.030298
    5.100000    6.657873    6.005298    6.374807
    5.200000    6.998424    6.150190    6.671960
    5.300000    6.827869    6.539773    6.871745
    5.400000    6.516459    7.089639    6.764954
    5.500000    6.282948    7.339104    6.640367
    5.600000    5.944708    7.478426    6.742054
    5.700000    5.856490    7.726017    6.619275
    5.800000    5.772442    8.011211    6.676005
    5.900000    5.588386    7.781690    6.620245
```

### At 300 K, pattern 2, forward

The least gap on the mesh is 1.8313 eV. VASP printed these diagonal components:

```
  frequency dependent IMAGINARY DIELECTRIC FUNCTION (independent particle, no local field effects) density-density
     E(ev)      X         Y         Z
    1.500000    0.000000    0.000004    0.000002
    1.600000    0.000034    0.001128    0.000616
    1.700000    0.001269    0.042095    0.022968
    1.800000    0.006677    0.213647    0.116540
    1.900000    0.012319    0.172813    0.091625
    2.000000    0.059470    0.333186    0.176451
    2.100000    0.270081    1.021802    0.801176
    2.200000    0.799591    1.425412    1.079255
    2.300000    1.707082    1.309079    0.651327
    2.400000    1.942310    1.008458    0.536452
    2.500000    2.280875    1.163018    0.845176
    2.600000    3.168201    1.322483    0.928169
    2.700000    4.262833    1.922826    0.815110
    2.800000    4.499839    2.481591    0.884394
    2.900000    4.855353    2.359223    0.959361
    3.000000    5.374083    2.315703    1.186240
    3.100000    6.142409    2.561205    1.480924
    3.200000    6.120291    2.897965    1.718311
    3.300000    5.745458    3.295564    2.060922
    3.400000    5.814408    3.628925    2.288660
    3.500000    6.168235    4.131945    2.468543
    3.600000    6.420397    4.659900    2.865774
    3.700000    6.287284    5.178130    3.292506
    3.800000    6.025393    5.550195    3.515532
    3.900000    5.540265    5.653793    3.808529
    4.000000    5.282686    5.766118    4.267380
    4.100000    5.456327    5.503141    4.530463
    4.200000    6.315724    5.545665    4.790039
    4.300000    7.201676    5.505376    5.124625
    4.400000    7.165233    5.275098    5.246255
    4.500000    6.540178    5.371075    5.595657
    4.600000    6.332101    5.144371    6.080646
    4.700000    6.499594    4.917529    6.185014
    4.800000    6.560341    5.014186    6.126559
    4.900000    6.125226    5.137175    5.957767
    5.000000    5.958845    5.297461    5.994614
    5.100000    6.060316    5.437749    6.242496
    5.200000    6.278672    5.829833    6.613173
    5.300000    6.333095    6.182521    6.643552
    5.400000    6.353053    6.527788    6.581241
    5.500000    6.630438    6.784561    6.617269
    5.600000    6.536216    7.303457    6.604922
    5.700000    6.224170    7.891538    6.463481
    5.800000    5.997984    8.283576    6.351960
    5.900000    5.702469    8.213747    6.231815
```

### At 300 K, pattern 2, reversed

The least gap on the mesh is 1.7955 eV. VASP printed these diagonal components:

```
  frequency dependent IMAGINARY DIELECTRIC FUNCTION (independent particle, no local field effects) density-density
     E(ev)      X         Y         Z
    1.500000    0.000000    0.000005    0.000006
    1.600000    0.000030    0.001084    0.001265
    1.700000    0.001779    0.032022    0.036870
    1.800000    0.031475    0.141678    0.147148
    1.900000    0.142781    0.198858    0.111090
    2.000000    0.256913    0.519769    0.337613
    2.100000    0.443545    1.104521    0.874255
    2.200000    1.063590    1.344023    0.834193
    2.300000    1.914129    0.990679    0.665250
    2.400000    1.639733    0.891307    0.647059
    2.500000    2.435369    1.240506    0.770217
    2.600000    3.344374    1.373046    0.808953
    2.700000    4.013335    1.564671    0.795896
    2.800000    4.647205    2.008973    0.907246
    2.900000    5.072499    2.153538    1.020903
    3.000000    5.310739    2.461815    1.209512
    3.100000    5.485822    2.642149    1.395393
    3.200000    5.301683    2.622800    1.641336
    3.300000    5.258545    2.908572    1.776446
    3.400000    5.525452    3.574138    1.967546
    3.500000    6.014075    4.225048    2.409001
    3.600000    6.076992    4.806426    2.778506
    3.700000    5.959087    5.490305    3.025015
    3.800000    5.510750    6.261287    3.343117
    3.900000    5.066585    5.913121    3.600776
    4.000000    4.984298    5.160358    3.966173
    4.100000    5.204172    5.122578    4.385186
    4.200000    5.873991    5.581084    4.705816
    4.300000    6.834166    5.691080    5.022431
    4.400000    6.955561    5.385358    5.298470
    4.500000    6.640807    5.408837    5.633283
    4.600000    6.471121    5.475249    5.781625
    4.700000    6.609527    5.421976    6.074955
    4.800000    6.751308    5.228902    6.206286
    4.900000    6.479136    5.266606    6.226415
    5.000000    6.240697    5.518789    6.525299
    5.100000    6.574697    5.865743    6.817144
    5.200000    6.772010    6.065652    6.984695
    5.300000    6.899258    6.428073    6.864013
    5.400000    6.798850    7.095795    6.544670
    5.500000    6.480195    7.565669    6.666374
    5.600000    6.282361    7.832699    6.796111
    5.700000    6.214952    7.835654    6.781080
    5.800000    6.031330    7.787882    6.639904
    5.900000    5.848620    7.483336    6.391880
```

### The onset and the weight

VASP's data file has the same curves more finely. Averaged over the three directions, over steps of 0.02 eV, and over each pair of arrangements, they are:

```
E (eV), at rest, pattern 1, pattern 2
1.56 0.0000 0.0001 0.0001
1.58 0.0000 0.0001 0.0003
1.60 0.0000 0.0003 0.0007
1.62 0.0000 0.0008 0.0017
1.64 0.0000 0.0017 0.0036
1.66 0.0000 0.0035 0.0073
1.68 0.0000 0.0066 0.0135
1.70 0.0001 0.0118 0.0231
1.72 0.0002 0.0195 0.0366
1.74 0.0006 0.0302 0.0537
1.76 0.0014 0.0438 0.0731
1.78 0.0031 0.0598 0.0925
1.80 0.0062 0.0769 0.1092
1.82 0.0117 0.0936 0.1207
1.84 0.0204 0.1086 0.1260
1.86 0.0328 0.1211 0.1260
1.88 0.0487 0.1321 0.1233
1.90 0.0669 0.1438 0.1220
1.92 0.0848 0.1603 0.1267
1.94 0.0996 0.1864 0.1421
1.96 0.1084 0.2265 0.1716
1.98 0.1100 0.2834 0.2179
2.00 0.1049 0.3568 0.2816
2.02 0.0965 0.4430 0.3615
2.04 0.0897 0.5355 0.4542
2.06 0.0904 0.6262 0.5543
2.08 0.1040 0.7074 0.6556
2.10 0.1354 0.7735 0.7520
2.12 0.1876 0.8227 0.8390
2.14 0.2624 0.8570 0.9151
2.16 0.3600 0.8816 0.9809
2.18 0.4791 0.9030 1.0388
2.20 0.6164 0.9277 1.0907
2.22 0.7661 0.9597 1.1368
2.24 0.9186 1.0004 1.1751
2.26 1.0620 1.0483 1.2014
2.28 1.1831 1.1002 1.2120
2.30 1.2714 1.1524 1.2053
2.32 1.3216 1.2023 1.1835
2.34 1.3354 1.2481 1.1532
2.36 1.3203 1.2895 1.1244
2.38 1.2866 1.3262 1.1079
2.40 1.2440 1.3580 1.1126
2.42 1.1987 1.3847 1.1432
2.44 1.1522 1.4060 1.1994
2.46 1.1027 1.4228 1.2758
2.48 1.0480 1.4373 1.3642
2.50 0.9882 1.4533 1.4556
2.52 0.9277 1.4757 1.5426
2.54 0.8753 1.5089 1.6213
2.56 0.8424 1.5560 1.6920
2.58 0.8398 1.6183 1.7581
2.60 0.8738 1.6951 1.8245
2.62 0.9433 1.7847 1.8958
2.64 1.0379 1.8844 1.9739
2.66 1.1402 1.9910 2.0577
2.68 1.2308 2.1005 2.1440
2.70 1.2960 2.2082 2.2288
2.72 1.3343 2.3092 2.3092
2.74 1.3581 2.3982 2.3839
2.76 1.3886 2.4707 2.4527
2.78 1.4465 2.5240 2.5154
2.80 1.5426 2.5574 2.5710
2.82 1.6740 2.5730 2.6182
2.84 1.8266 2.5752 2.6561
2.86 1.9824 2.5703 2.6860
2.88 2.1279 2.5655 2.7113
2.90 2.2578 2.5676 2.7372
2.92 2.3754 2.5829 2.7684
2.94 2.4895 2.6158 2.8083
2.96 2.6115 2.6685 2.8574
2.98 2.7537 2.7405 2.9143
3.00 2.9273 2.8282 2.9765
3.02 3.1406 2.9251 3.0416
3.04 3.3941 3.0229 3.1073
3.06 3.6768 3.1122 3.1717
3.08 3.9647 3.1843 3.2317
3.10 4.2250 3.2330 3.2839
3.12 4.4236 3.2560 3.3250
3.14 4.5346 3.2556 3.3533
3.16 4.5457 3.2389 3.3696
3.18 4.4601 3.2163 3.3779
3.20 4.2935 3.2000 3.3840
3.22 4.0702 3.2010 3.3934
3.24 3.8169 3.2273 3.4102
3.26 3.5589 3.2821 3.4356
3.28 3.3158 3.3632 3.4687
3.30 3.1003 3.4636 3.5079
3.32 2.9180 3.5728 3.5521
3.34 2.7713 3.6798 3.6020
3.36 2.6638 3.7755 3.6590
3.38 2.6036 3.8553 3.7249
3.40 2.6043 3.9202 3.8004
3.42 2.6798 3.9761 3.8840
3.44 2.8378 4.0312 3.9726
3.46 3.0720 4.0929 4.0626
3.48 3.3590 4.1650 4.1510
3.50 3.6617 4.2464 4.2359
3.52 3.9387 4.3313 4.3168
3.54 4.1560 4.4118 4.3937
3.56 4.2961 4.4803 4.4669
3.58 4.3604 4.5329 4.5360
3.60 4.3645 4.5701 4.6011
3.62 4.3288 4.5967 4.6619
3.64 4.2701 4.6199 4.7188
3.66 4.1985 4.6464 4.7723
3.68 4.1203 4.6806 4.8232
3.70 4.0455 4.7231 4.8719
3.72 3.9932 4.7708 4.9181
3.74 3.9907 4.8195 4.9602
3.76 4.0651 4.8652 4.9957
3.78 4.2308 4.9059 5.0212
3.80 4.4801 4.9424 5.0334
3.82 4.7813 4.9776 5.0311
3.84 5.0875 5.0148 5.0150
3.86 5.3517 5.0565 4.9891
3.88 5.5402 5.1037 4.9590
3.90 5.6404 5.1552 4.9310
3.92 5.6583 5.2091 4.9096
3.94 5.6113 5.2627 4.8973
3.96 5.5182 5.3134 4.8938
3.98 5.3943 5.3597 4.8970
4.00 5.2508 5.4007 4.9047
4.02 5.0987 5.4367 4.9159
4.04 4.9522 5.4688 4.9315
4.06 4.8286 5.4986 4.9542
4.08 4.7447 5.5274 4.9875
4.10 4.7098 5.5562 5.0346
4.12 4.7215 5.5851 5.0971
4.14 4.7652 5.6137 5.1744
4.16 4.8195 5.6414 5.2646
4.18 4.8648 5.6677 5.3640
4.20 4.8908 5.6922 5.4688
4.22 4.9002 5.7148 5.5744
4.24 4.9072 5.7352 5.6756
4.26 4.9319 5.7537 5.7665
4.28 4.9942 5.7711 5.8413
4.30 5.1078 5.7890 5.8951
4.32 5.2772 5.8092 5.9257
4.34 5.4960 5.8331 5.9346
4.36 5.7487 5.8612 5.9265
4.38 6.0129 5.8921 5.9085
4.40 6.2642 5.9230 5.8879
4.42 6.4793 5.9499 5.8707
4.44 6.6397 5.9689 5.8603
4.46 6.7327 5.9775 5.8572
4.48 6.7528 5.9750 5.8597
4.50 6.7023 5.9633 5.8650
4.52 6.5915 5.9455 5.8704
4.54 6.4381 5.9259 5.8744
4.56 6.2640 5.9080 5.8766
4.58 6.0906 5.8945 5.8782
4.60 5.9330 5.8863 5.8810
4.62 5.7978 5.8832 5.8870
4.64 5.6832 5.8843 5.8973
4.66 5.5840 5.8885 5.9123
4.68 5.4966 5.8953 5.9310
4.70 5.4228 5.9045 5.9514
4.72 5.3702 5.9161 5.9707
4.74 5.3495 5.9299 5.9856
4.76 5.3701 5.9451 5.9934
4.78 5.4370 5.9612 5.9919
4.80 5.5483 5.9773 5.9807
4.82 5.6947 5.9930 5.9612
4.84 5.8598 6.0082 5.9360
4.86 6.0209 6.0232 5.9091
4.88 6.1525 6.0382 5.8845
4.90 6.2300 6.0538 5.8660
4.92 6.2362 6.0701 5.8563
4.94 6.1677 6.0869 5.8572
4.96 6.0365 6.1041 5.8691
4.98 5.8680 6.1217 5.8915
5.00 5.6936 6.1403 5.9231
5.02 5.5414 6.1608 5.9624
5.04 5.4300 6.1844 6.0079
5.06 5.3662 6.2120 6.0580
5.08 5.3486 6.2441 6.1113
5.10 5.3720 6.2799 6.1664
5.12 5.4318 6.3183 6.2219
5.14 5.5246 6.3581 6.2767
5.16 5.6466 6.3979 6.3294
5.18 5.7912 6.4372 6.3788
5.20 5.9489 6.4761 6.4237
5.22 6.1092 6.5152 6.4630
5.24 6.2627 6.5553 6.4959
5.26 6.4035 6.5963 6.5223
5.28 6.5283 6.6364 6.5426
5.30 6.6356 6.6731 6.5583
5.32 6.7243 6.7030 6.5716
5.34 6.7940 6.7232 6.5854
5.36 6.8460 6.7328 6.6023
5.38 6.8839 6.7332 6.6239
5.40 6.9132 6.7278 6.6505
5.42 6.9393 6.7208 6.6803
5.44 6.9660 6.7161 6.7111
5.46 6.9952 6.7157 6.7405
5.48 7.0296 6.7196 6.7670
5.50 7.0735 6.7261 6.7907
5.52 7.1333 6.7324 6.8125
5.54 7.2145 6.7358 6.8338
5.56 7.3164 6.7349 6.8549
5.58 7.4279 6.7290 6.8750
5.60 7.5277 6.7189 6.8923
5.62 7.5888 6.7060 6.9049
5.64 7.5880 6.6920 6.9116
5.66 7.5147 6.6788 6.9124
5.68 7.3766 6.6679 6.9085
5.70 7.1986 6.6605 6.9018
5.72 7.0163 6.6572 6.8938
5.74 6.8663 6.6576 6.8856
5.76 6.7781 6.6607 6.8765
5.78 6.7674 6.6649 6.8650
5.80 6.8350 6.6681 6.8483
5.82 6.9673 6.6680 6.8239
5.84 7.1396 6.6626 6.7903
5.86 7.3200 6.6499 6.7477
5.88 7.4745 6.6287 6.6984
5.90 7.5718 6.5985 6.6453
5.92 7.5889 6.5602 6.5914
```

Each is summed from zero, a row standing for 0.01 eV on either side, and the table gives the photon energy by which the area reaches each value. Areas are used since the mesh leaves spikes in the curve itself.

| Area under ε₂ from zero (eV) | Reached at rest by (eV) | At 300 K, pattern 1 (eV) | At 300 K, pattern 2 (eV) | Shift (meV) |
| --- | --- | --- | --- | --- |
| 0.01 | 1.973 | 1.857 | 1.824 | −133 ± 16 |
| 0.03 | 2.137 | 1.975 | 1.972 | −163 ± 2 |
| 0.1 | 2.254 | 2.106 | 2.116 | −143 ± 5 |
| 0.3 | 2.413 | 2.313 | 2.301 | −106 ± 6 |
| 1 | 2.933 | 2.743 | 2.741 | −191 ± 1 |
| 3 | 3.520 | 3.401 | 3.386 | −127 ± 7 |

The area in each window, in eV, shows how the motion changes the absorption there.

| Window (eV) | At rest | At 300 K |
| --- | --- | --- |
| 1.5 to 2.0 | 0.0129 | 0.0372 ± 0.0006 |
| 2.0 to 2.5 | 0.3836 | 0.5082 ± 0.0061 |
| 2.5 to 3.0 | 0.7827 | 1.1363 ± 0.0226 |
| 3.0 to 3.5 | 1.7465 | 1.7466 ± 0.0109 |
| 3.5 to 4.0 | 2.3176 | 2.4136 ± 0.0099 |
| 4.0 to 4.5 | 2.6923 | 2.8168 ± 0.0496 |
| 4.5 to 5.0 | 2.9368 | 2.9710 ± 0.0149 |
| 5.0 to 5.5 | 3.1163 | 3.2378 ± 0.0216 |

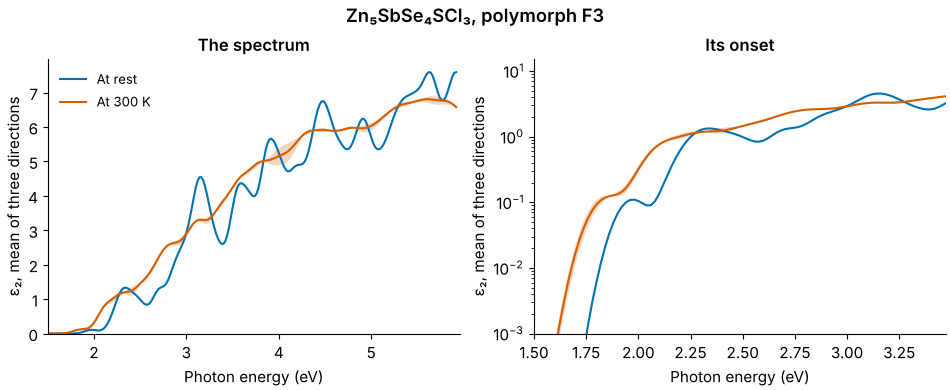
The imaginary part of the permittivity in a supercell of 84 atoms, at rest and displaced as at 300 K, on a linear and a logarithmic scale. The shading spans the two pairs of arrangements. Both curves have the same Gaussian smearing of 0.1 eV.

### Limits

The mesh's least gap at rest is 1.96 eV, against 1.91 eV at the wave vectors where the gap's shift is followed. A mesh this coarse can leave false peaks in either curve, and no finer one was tried.

The smallest areas can follow the smearing's tail and each arrangement's outermost levels, whose least gaps on the mesh are 1.80, 1.89, 1.83 and 1.80 eV. Those depend on the supercell's size, so these shifts aren't the gap's.

Electrons and holes don't interact, the gap is that of r²SCAN+rVV10, and spin–orbit coupling, thermal expansion and polar waves longer than the supercell are left out.

The bars are half the difference between two pairs of arrangements, and at least one in the last digit. They cover sampling alone, and two pairs can agree by chance.

The displacements are those of PET-MAD's harmonic phonons, and DFT's restoring work on them is 1.04 times the harmonic one.

### Wall time and hardware

VASP, r²SCAN+rVV10, self-consistent density and optical spectrum of a supercell of 84 atoms: 36 min of wall time in one run, on 60 virtual x86-64 CPUs of shared hosts, with one rank on each or on every other one
VASP, r²SCAN+rVV10, self-consistent density and optical spectrum of a supercell of 84 atoms: a median of 83 min of wall time each (76 to 91 over 4 runs, to the nearest minute), on 16 virtual x86-64 CPUs of shared hosts
